# Powder patterns and thermal motion: LaYb2Ge3F19, polymorph F2

DFT here is VASP in r²SCAN+rVV10.

The nominal charges in LaYb2Ge3F19 are La +3, Yb +2, Ge +4 and F -1.

The phonons here are calculated in the learned interatomic potential that was used for the structure search.

A powder pattern is how a laboratory would recognise the phase. The lines' places follow from the cell by Bragg's law, λ = 2d sin θ, and their strengths from the structure factor F = Σ f·exp(−2π² g·U·g)·exp(2πi g·r), summed over the atoms. Here g is the reciprocal vector of length 1/d, r an atom's place, U its tensor of mean square displacements, and f its scattering strength. For X-rays f starts at the atomic number and falls with sin θ/λ, and for neutrons it's a fixed length, which doesn't grow with the atomic number. Both come from standard tables for neutral, natural atoms. The wavelength is set to λ = 1.5406 Å (copper Kα₁) throughout.

Polymorph F2's values are those of ordering F2-1 (P1, 50 atoms) alone. It stands for 100% of the weight at 300 K, which is its own and that of any other orderings that weren't calculated and are assigned to it. It is periodic, so disorder among the sites isn't included.

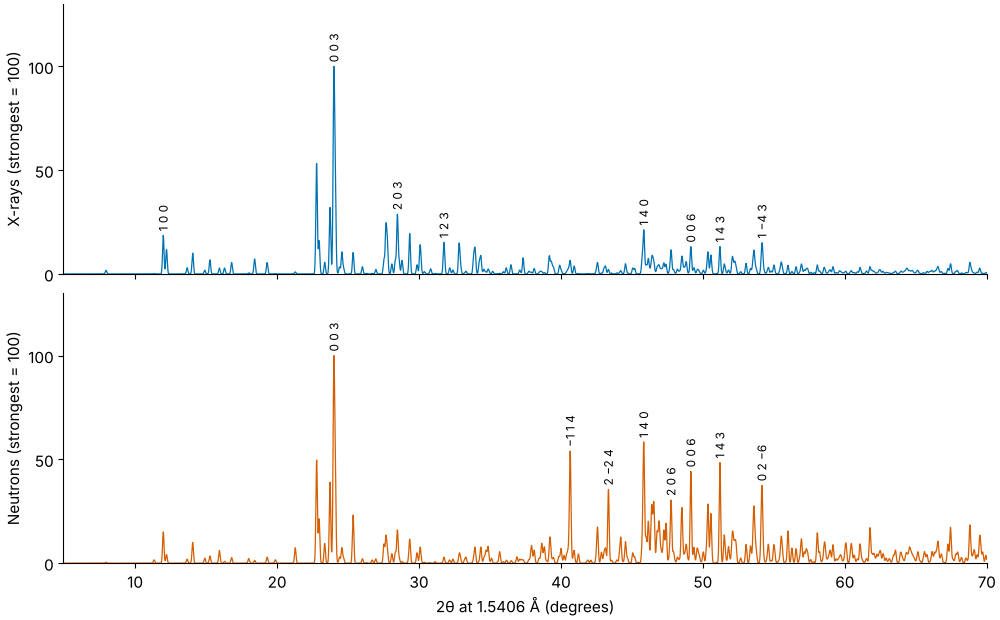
The calculated powder pattern of F2, for X-rays (top) and neutrons (bottom). Lines are given a full width of 0.12°, and some strong peaks are labelled, in the conventional cell of F2, by the reflection that adds the most at their top.

## Polymorph F2

DFT's static cell, in P1, has a = 7.853, b = 7.901 and c = 11.624 Å, with α = 88.4°, β = 72.3° and γ = 79.6°. The thermal strain comes from the learned potential's phonons in twelve strained cells. To first order it is the elastic compliance times Σ E·γ/V, where E is a mode's energy with its zero-point part, γ its Grüneisen tensor and V the volume. At 300 K that gives 0.34%, 0.48% and 0.38% along a, b and c. The cell then has a = 7.880, b = 7.939 and c = 11.667 Å, with α = 88.4°, β = 72.4° and γ = 79.3°, which is 1.2% larger in volume. The fractional coordinates are left as DFT's.

### Thermal motion

An atom of mass m has U = Σ E·e·e*/(m·ω²), averaged over the mesh's wave vectors and summed over the branches, where E is a mode's energy with its zero-point part and e the atom's part of its eigenvector. These come from the learned potential's harmonic phonons, on a mesh of 8×8×6. A finite mesh misses a little of the longest waves' motion. At 300 K the distinct sites have the following, in Å², with B = 8π²U for the mean.

| Element and Wyckoff letter | x | y | z | Least U | Middle | Greatest | Mean U | B |
| --- | --- | --- | --- | --- | --- | --- | --- | --- |
| F a | 0.6491 | 0.5778 | 0.0505 | 0.0069 | 0.0128 | 0.0194 | 0.0130 | 1.03 |
| F a | 0.1580 | 0.6909 | 0.4059 | 0.0103 | 0.0174 | 0.0290 | 0.0189 | 1.49 |
| F a | 0.5402 | 0.7517 | 0.2464 | 0.0068 | 0.0140 | 0.0185 | 0.0131 | 1.03 |
| F a | 0.8299 | 0.5404 | 0.4342 | 0.0073 | 0.0162 | 0.0170 | 0.0135 | 1.06 |
| F a | 0.1617 | 0.8819 | 0.1807 | 0.0067 | 0.0132 | 0.0286 | 0.0162 | 1.28 |
| F a | 0.3350 | 0.0378 | 0.6741 | 0.0081 | 0.0206 | 0.0231 | 0.0172 | 1.36 |
| F a | 0.8040 | 0.4872 | 0.2056 | 0.0057 | 0.0139 | 0.0205 | 0.0134 | 1.06 |
| F a | 0.0613 | 0.6033 | 0.6248 | 0.0124 | 0.0229 | 0.0339 | 0.0231 | 1.82 |
| F a | 0.6524 | 0.0446 | 0.7127 | 0.0063 | 0.0281 | 0.0365 | 0.0236 | 1.87 |
| F a | 0.8510 | 0.8384 | 0.5492 | 0.0091 | 0.0212 | 0.0427 | 0.0243 | 1.92 |
| F a | 0.9196 | 0.9992 | 0.8027 | 0.0068 | 0.0143 | 0.0226 | 0.0146 | 1.15 |
| F a | 0.5082 | 0.4809 | 0.3694 | 0.0070 | 0.0164 | 0.0199 | 0.0144 | 1.14 |
| F a | 0.1904 | 0.8041 | 0.9127 | 0.0064 | 0.0170 | 0.0238 | 0.0157 | 1.24 |
| F a | 0.7176 | 0.4885 | 0.6842 | 0.0070 | 0.0144 | 0.0242 | 0.0152 | 1.20 |
| F a | 0.8753 | 0.8177 | 0.1274 | 0.0072 | 0.0096 | 0.0219 | 0.0129 | 1.02 |
| F a | 0.8804 | 0.1296 | 0.2405 | 0.0067 | 0.0126 | 0.0322 | 0.0172 | 1.36 |
| F a | 0.0223 | 0.5899 | 0.8611 | 0.0062 | 0.0148 | 0.0173 | 0.0128 | 1.01 |
| F a | 0.7163 | 0.7814 | 0.8396 | 0.0068 | 0.0138 | 0.0289 | 0.0165 | 1.30 |
| F a | 0.4399 | 0.0129 | 0.9167 | 0.0063 | 0.0178 | 0.0268 | 0.0170 | 1.34 |
| F a | 0.1511 | 0.1652 | 0.0735 | 0.0084 | 0.0169 | 0.0277 | 0.0177 | 1.39 |
| F a | 0.7642 | 0.8740 | 0.3547 | 0.0074 | 0.0085 | 0.0201 | 0.0120 | 0.95 |
| F a | 0.1027 | 0.3237 | 0.2700 | 0.0069 | 0.0149 | 0.0216 | 0.0145 | 1.14 |
| F a | 0.8986 | 0.3035 | 0.9566 | 0.0068 | 0.0113 | 0.0198 | 0.0127 | 1.00 |
| F a | 0.6011 | 0.2950 | 0.1733 | 0.0066 | 0.0125 | 0.0190 | 0.0127 | 1.00 |
| F a | 0.4618 | 0.5689 | 0.9048 | 0.0059 | 0.0137 | 0.0186 | 0.0127 | 1.01 |
| F a | 0.3664 | 0.0750 | 0.1997 | 0.0059 | 0.0145 | 0.0216 | 0.0140 | 1.11 |
| F a | 0.7008 | 0.2273 | 0.5137 | 0.0077 | 0.0157 | 0.0282 | 0.0172 | 1.36 |
| F a | 0.0193 | 0.3139 | 0.7255 | 0.0100 | 0.0123 | 0.0167 | 0.0130 | 1.03 |
| F a | 0.4962 | 0.7593 | 0.5262 | 0.0073 | 0.0138 | 0.0245 | 0.0152 | 1.20 |
| F a | 0.1520 | 0.5319 | 0.0366 | 0.0072 | 0.0154 | 0.0192 | 0.0139 | 1.10 |
| F a | 0.0790 | 0.0440 | 0.3812 | 0.0095 | 0.0217 | 0.0317 | 0.0210 | 1.66 |
| F a | 0.6458 | 0.2476 | 0.8721 | 0.0069 | 0.0129 | 0.0268 | 0.0155 | 1.23 |
| F a | 0.3432 | 0.3575 | 0.5818 | 0.0090 | 0.0180 | 0.0290 | 0.0187 | 1.48 |
| F a | 0.4776 | 0.0955 | 0.3972 | 0.0080 | 0.0090 | 0.0267 | 0.0146 | 1.15 |
| F a | 0.3489 | 0.5454 | 0.1993 | 0.0060 | 0.0134 | 0.0199 | 0.0131 | 1.03 |
| F a | 0.6911 | 0.0039 | 0.0116 | 0.0064 | 0.0182 | 0.0296 | 0.0180 | 1.42 |
| F a | 0.2992 | 0.3490 | 0.8426 | 0.0064 | 0.0133 | 0.0207 | 0.0135 | 1.06 |
| F a | 0.3483 | 0.6141 | 0.7242 | 0.0075 | 0.0153 | 0.0214 | 0.0147 | 1.16 |
| Ge a | 0.5724 | 0.5229 | 0.2089 | 0.0046 | 0.0060 | 0.0068 | 0.0058 | 0.46 |
| Ge a | 0.0929 | 0.8338 | 0.5410 | 0.0082 | 0.0140 | 0.0247 | 0.0156 | 1.23 |
| Ge a | 0.6764 | 0.0145 | 0.8607 | 0.0047 | 0.0060 | 0.0069 | 0.0059 | 0.46 |
| Ge a | 0.1220 | 0.1042 | 0.2277 | 0.0055 | 0.0056 | 0.0094 | 0.0068 | 0.54 |
| Ge a | 0.2438 | 0.5761 | 0.8814 | 0.0049 | 0.0058 | 0.0066 | 0.0058 | 0.45 |
| Ge a | 0.1129 | 0.3733 | 0.5579 | 0.0079 | 0.0129 | 0.0231 | 0.0146 | 1.16 |
| La a | 0.1521 | 0.1035 | 0.8706 | 0.0055 | 0.0065 | 0.0086 | 0.0068 | 0.54 |
| La a | 0.0155 | 0.6372 | 0.2509 | 0.0049 | 0.0060 | 0.0068 | 0.0059 | 0.47 |
| Yb a | 0.5951 | 0.9942 | 0.5349 | 0.0056 | 0.0071 | 0.0086 | 0.0071 | 0.56 |
| Yb a | 0.7658 | 0.4910 | 0.8593 | 0.0048 | 0.0060 | 0.0071 | 0.0060 | 0.47 |
| Yb a | 0.5790 | 0.4929 | 0.5493 | 0.0059 | 0.0066 | 0.0076 | 0.0067 | 0.53 |
| Yb a | 0.6471 | 0.0099 | 0.2160 | 0.0048 | 0.0059 | 0.0068 | 0.0058 | 0.46 |

| T (K) | Mean U of F | Mean U of Ge | Mean U of La | Mean U of Yb |
| --- | --- | --- | --- | --- |
| 0 | 0.0043 | 0.0016 | 0.0011 | 0.0010 |
| 100 | 0.0067 | 0.0034 | 0.0024 | 0.0023 |
| 200 | 0.0110 | 0.0062 | 0.0043 | 0.0043 |
| 300 | 0.0157 | 0.0091 | 0.0064 | 0.0064 |
| 400 | 0.0206 | 0.0120 | 0.0084 | 0.0085 |
| 600 | 0.0304 | 0.0179 | 0.0126 | 0.0127 |
| 900 | 0.0453 | 0.0268 | 0.0189 | 0.0190 |

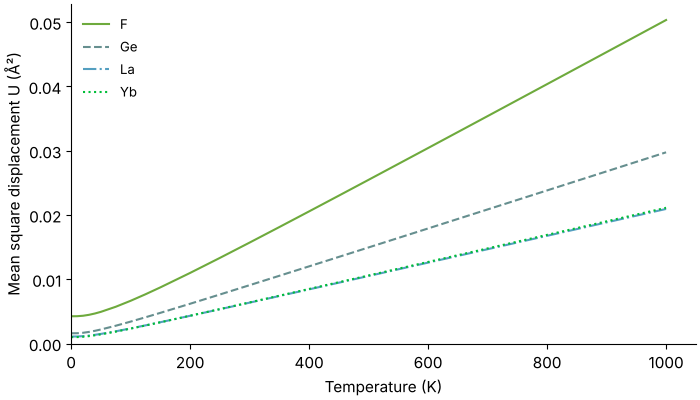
The harmonic mean square displacement along one direction in F2, averaged over directions and over each element's atoms. What remains at 0 K is zero-point motion.

### The strongest X-ray line, worked through

For 0 0 3, d = 3.7044 Å, so 2θ = 24.00° and sin θ/λ = 0.1350 per Å. Each element's sum is over its atoms in the calculated cell of 50, and holds their phases and thermal factors.

| Element | f (electrons) | Sum, real part | Imaginary part |
| --- | --- | --- | --- |
| F | 7.80 | −1.965 | −1.745 |
| Ge | 28.11 | −3.724 | −4.437 |
| La | 49.53 | −0.737 | −1.629 |
| Yb | 63.66 | −2.846 | −2.660 |

Adding f times each sum gives |F| = 514.7 electrons. The line's strength is |F|² times the number of equivalent reflections, 2, times the Lorentz and polarisation factor (1 + cos²2θ)/(sin²θ·cos θ) = 43.4. Neutrons have the same form without the factor 1 + cos²2θ.

### Lines

From 2θ = 3.1° to 70°, 392 distinct reflections reach 1% of the strongest for X-rays or for neutrons. These are the 150 strongest. Reflections that overlap are listed apart.

| h k l | d (Å) | 2θ (°) | Equivalents | X-ray F (electrons) | X-ray strength (strongest = 100) | Neutron F (fm) | Neutron strength (strongest = 100) |
| --- | --- | --- | --- | --- | --- | --- | --- |
| 1 0 0 | 7.3789 | 11.98 | 2 | 115.1 | 20.8 | 25.9 | 16.9 |
| 1 0 1 | 7.2424 | 12.21 | 2 | 93.2 | 13.2 | 13.9 | 4.7 |
| 0 1 1 | 6.2955 | 14.06 | 2 | 99.3 | 11.2 | 24.7 | 11.2 |
| 1 1 1 | 5.7977 | 15.27 | 2 | 89.2 | 7.6 | 15.8 | 3.9 |
| 0 0 2 | 5.5566 | 15.94 | 2 | 59.8 | 3.2 | 21.9 | 6.9 |
| 1 0 2 | 5.2736 | 16.80 | 2 | 88.5 | 6.2 | 15.3 | 3.0 |
| 1 1 −1 | 4.8133 | 18.42 | 2 | 111.4 | 8.1 | 11.8 | 1.5 |
| 1 1 2 | 4.5964 | 19.30 | 2 | 96.1 | 5.5 | 15.6 | 2.4 |
| −1 1 1 | 4.1723 | 21.28 | 2 | 19.8 | 0.2 | 23.7 | 4.6 |
| 1 0 −2 | 3.9058 | 22.75 | 2 | 119.4 | 6.0 | 11.9 | 1.0 |
| 0 2 0 | 3.8992 | 22.79 | 2 | 361.7 | 55.1 | 87.9 | 55.2 |
| 2 0 1 | 3.8701 | 22.96 | 2 | 207.3 | 17.8 | 58.3 | 23.9 |
| 1 0 3 | 3.8057 | 23.36 | 2 | 125.4 | 6.3 | 39.6 | 10.7 |
| 1 2 0 | 3.7466 | 23.73 | 2 | 303.1 | 35.5 | 81.5 | 43.9 |
| 0 2 −1 | 3.7142 | 23.94 | 2 | 158.5 | 9.5 | 41.1 | 10.9 |
| 0 0 3 | 3.7044 | 24.00 | 2 | 514.7 | 100.0 | 124.4 | 100.0 |
| 2 0 0 | 3.6895 | 24.10 | 2 | 346.4 | 44.9 | 81.1 | 42.2 |
| 2 0 2 | 3.6212 | 24.56 | 2 | 180.6 | 11.7 | 36.6 | 8.3 |
| 2 1 2 | 3.5096 | 25.36 | 2 | 183.6 | 11.3 | 64.6 | 24.2 |
| 1 2 −1 | 3.4229 | 26.01 | 2 | 110.6 | 3.9 | 20.8 | 2.4 |
| 0 2 −2 | 3.2377 | 27.53 | 2 | 150.7 | 6.4 | 42.9 | 9.1 |
| 1 −2 1 | 3.2216 | 27.67 | 2 | 188.4 | 9.9 | 28.0 | 3.9 |
| 2 0 −1 | 3.2215 | 27.67 | 2 | 228.6 | 14.6 | 45.2 | 10.0 |
| 1 −2 0 | 3.2102 | 27.77 | 2 | 244.2 | 16.6 | 38.3 | 7.2 |
| 2 1 −1 | 3.1748 | 28.08 | 2 | 141.3 | 5.4 | 32.7 | 5.1 |
| 0 2 2 | 3.1477 | 28.33 | 2 | 163.6 | 7.1 | 34.9 | 5.7 |
| 2 0 3 | 3.1319 | 28.48 | 2 | 347.7 | 31.8 | 61.8 | 17.8 |
| 2 −1 0 | 3.1188 | 28.60 | 2 | 156.4 | 6.4 | 24.7 | 2.8 |
| 2 −1 2 | 3.0976 | 28.80 | 2 | 168.8 | 7.3 | 13.9 | 0.9 |
| 2 2 1 | 3.0412 | 29.34 | 2 | 296.9 | 21.8 | 53.5 | 12.6 |
| 1 −2 2 | 2.9899 | 29.86 | 2 | 144.2 | 4.9 | 36.3 | 5.6 |
| 2 2 0 | 2.9691 | 30.07 | 2 | 214.3 | 10.8 | 40.0 | 6.7 |
| 1 2 3 | 2.8164 | 31.75 | 2 | 249.8 | 13.0 | 25.2 | 2.4 |
| −2 1 1 | 2.8128 | 31.79 | 2 | 159.1 | 5.3 | 16.7 | 1.1 |
| 0 2 −3 | 2.7267 | 32.82 | 2 | 275.9 | 14.8 | 29.3 | 3.1 |
| 0 2 3 | 2.6463 | 33.85 | 2 | 215.0 | 8.4 | 22.9 | 1.8 |
| 1 −2 3 | 2.6392 | 33.94 | 2 | 230.5 | 9.6 | 43.4 | 6.3 |
| 2 2 3 | 2.6165 | 34.24 | 2 | 187.5 | 6.2 | 17.6 | 1.0 |
| −1 2 2 | 2.6083 | 34.35 | 2 | 225.8 | 9.0 | 46.5 | 7.1 |
| 2 1 4 | 2.5808 | 34.73 | 2 | 42.5 | 0.3 | 38.9 | 4.9 |
| 3 0 1 | 2.5718 | 34.86 | 2 | 109.7 | 2.0 | 51.0 | 8.3 |
| 0 3 1 | 2.5145 | 35.68 | 2 | 46.5 | 0.3 | 45.2 | 6.2 |
| 2 2 −2 | 2.4066 | 37.33 | 2 | 244.0 | 8.7 | 25.0 | 1.8 |
| 1 0 −4 | 2.3735 | 37.88 | 2 | 76.3 | 0.8 | 38.4 | 4.0 |
| 2 3 1 | 2.3694 | 37.94 | 2 | 53.6 | 0.4 | 52.7 | 7.6 |
| 3 2 1 | 2.3593 | 38.11 | 2 | 144.9 | 2.9 | 51.0 | 7.0 |
| 1 −3 1 | 2.3292 | 38.62 | 2 | 21.7 | 0.1 | 40.0 | 4.2 |
| 1 1 −4 | 2.3266 | 38.67 | 2 | 67.4 | 0.6 | 43.8 | 5.1 |
| 3 −1 1 | 2.3168 | 38.84 | 2 | 74.9 | 0.8 | 53.9 | 7.6 |
| 2 2 4 | 2.2982 | 39.17 | 2 | 173.8 | 4.0 | 17.8 | 0.8 |
| 0 2 −4 | 2.2954 | 39.22 | 2 | 102.9 | 1.4 | 51.1 | 6.7 |
| 1 3 −2 | 2.2939 | 39.24 | 2 | 107.0 | 1.5 | 49.0 | 6.2 |
| 2 0 −3 | 2.2898 | 39.32 | 2 | 201.4 | 5.3 | 25.7 | 1.7 |
| −1 2 3 | 2.2573 | 39.91 | 2 | 188.2 | 4.5 | 25.8 | 1.7 |
| 1 1 5 | 2.2516 | 40.01 | 2 | 119.0 | 1.8 | 56.1 | 7.8 |
| 1 −3 2 | 2.2409 | 40.21 | 2 | 24.6 | 0.1 | 41.2 | 4.2 |
| 2 0 5 | 2.2255 | 40.50 | 2 | 124.1 | 1.9 | 46.6 | 5.3 |
| −1 1 4 | 2.2186 | 40.63 | 2 | 144.2 | 2.5 | 104.1 | 26.2 |
| −1 3 1 | 2.2180 | 40.64 | 2 | 133.6 | 2.2 | 82.0 | 16.2 |
| 2 3 −1 | 2.2163 | 40.68 | 2 | 121.5 | 1.8 | 93.1 | 20.9 |
| 2 1 5 | 2.1879 | 41.23 | 2 | 41.3 | 0.2 | 45.9 | 5.0 |
| −2 1 3 | 2.1217 | 42.58 | 2 | 232.2 | 5.9 | 90.9 | 18.4 |
| 1 2 −4 | 2.1089 | 42.85 | 2 | 66.6 | 0.5 | 51.6 | 5.9 |
| 2 −1 5 | 2.0952 | 43.14 | 2 | 189.8 | 3.8 | 56.7 | 7.0 |
| −2 2 2 | 2.0861 | 43.34 | 2 | 127.0 | 1.7 | 94.2 | 19.1 |
| 2 −2 4 | 2.0857 | 43.35 | 2 | 74.5 | 0.6 | 95.6 | 19.7 |
| 3 1 −2 | 2.0507 | 44.13 | 2 | 62.2 | 0.4 | 45.0 | 4.2 |
| 3 2 4 | 2.0469 | 44.21 | 2 | 129.4 | 1.7 | 77.7 | 12.6 |
| 3 0 −2 | 2.0325 | 44.54 | 2 | 236.1 | 5.5 | 75.2 | 11.6 |
| 3 3 2 | 2.0105 | 45.06 | 2 | 180.0 | 3.1 | 52.4 | 5.5 |
| 3 −2 1 | 1.9831 | 45.71 | 2 | 266.0 | 6.6 | 61.3 | 7.4 |
| 3 −2 2 | 1.9803 | 45.78 | 2 | 120.1 | 1.3 | 50.3 | 5.0 |
| 3 3 0 | 1.9794 | 45.81 | 2 | 202.9 | 3.8 | 88.8 | 15.4 |
| 1 −2 5 | 1.9781 | 45.84 | 2 | 154.0 | 2.2 | 65.0 | 8.3 |
| 1 4 0 | 1.9777 | 45.85 | 2 | 426.4 | 16.8 | 142.8 | 39.9 |
| 3 1 5 | 1.9714 | 46.00 | 2 | 177.0 | 2.9 | 74.6 | 10.8 |
| 2 −3 2 | 1.9657 | 46.14 | 2 | 207.5 | 3.9 | 77.4 | 11.6 |
| 4 1 2 | 1.9646 | 46.17 | 2 | 201.2 | 3.7 | 71.7 | 9.9 |
| 0 2 −5 | 1.9563 | 46.38 | 2 | 229.3 | 4.7 | 111.7 | 23.9 |
| −1 2 4 | 1.9547 | 46.42 | 2 | 174.3 | 2.7 | 52.8 | 5.3 |
| 2 0 −4 | 1.9529 | 46.46 | 2 | 238.5 | 5.1 | 69.0 | 9.1 |
| 2 1 −4 | 1.9500 | 46.53 | 2 | 129.2 | 1.5 | 48.5 | 4.5 |
| 0 4 0 | 1.9496 | 46.55 | 2 | 203.2 | 3.7 | 114.4 | 24.9 |
| 1 0 6 | 1.9409 | 46.77 | 2 | 188.7 | 3.1 | 90.5 | 15.5 |
| 3 2 −2 | 1.9375 | 46.85 | 2 | 168.5 | 2.5 | 54.7 | 5.6 |
| 4 0 2 | 1.9351 | 46.92 | 2 | 187.8 | 3.1 | 100.7 | 19.0 |
| 4 1 3 | 1.9221 | 47.25 | 2 | 252.3 | 5.5 | 96.2 | 17.2 |
| 4 0 1 | 1.9161 | 47.41 | 2 | 225.6 | 4.4 | 105.3 | 20.5 |
| 0 2 5 | 1.9065 | 47.66 | 2 | 152.2 | 2.0 | 54.3 | 5.4 |
| 2 0 6 | 1.9029 | 47.76 | 2 | 387.8 | 12.7 | 135.1 | 33.3 |
| 4 0 3 | 1.8968 | 47.92 | 2 | 162.6 | 2.2 | 55.4 | 5.6 |
| 4 1 0 | 1.8748 | 48.52 | 2 | 300.2 | 7.3 | 114.1 | 23.1 |
| 4 2 1 | 1.8636 | 48.83 | 2 | 281.8 | 6.4 | 74.1 | 9.6 |
| 0 0 6 | 1.8522 | 49.15 | 2 | 426.1 | 14.3 | 168.7 | 49.4 |
| 4 0 0 | 1.8447 | 49.36 | 2 | 151.7 | 1.8 | 64.2 | 7.1 |
| 4 2 3 | 1.8372 | 49.58 | 2 | 94.5 | 0.7 | 57.0 | 5.6 |
| 1 2 −5 | 1.8145 | 50.24 | 2 | 119.3 | 1.1 | 52.4 | 4.6 |
| 3 −2 4 | 1.8107 | 50.35 | 2 | 297.9 | 6.6 | 101.7 | 17.2 |
| 4 0 4 | 1.8106 | 50.36 | 2 | 203.3 | 3.1 | 65.9 | 7.2 |
| 1 −4 0 | 1.8041 | 50.55 | 2 | 353.8 | 9.3 | 123.1 | 25.1 |
| 1 4 3 | 1.7828 | 51.20 | 2 | 449.9 | 14.6 | 183.1 | 54.4 |
| 4 −1 3 | 1.7730 | 51.50 | 2 | 272.4 | 5.3 | 96.6 | 15.0 |
| 4 1 −1 | 1.7636 | 51.80 | 2 | 132.3 | 1.2 | 61.6 | 6.0 |
| 4 2 4 | 1.7548 | 52.08 | 2 | 292.0 | 5.9 | 79.0 | 9.8 |
| −1 4 1 | 1.7527 | 52.14 | 2 | 210.2 | 3.1 | 72.7 | 8.3 |
| 1 2 6 | 1.7497 | 52.24 | 2 | 283.5 | 5.5 | 74.8 | 8.8 |
| 0 4 −3 | 1.7470 | 52.33 | 2 | 184.0 | 2.3 | 65.9 | 6.8 |
| 4 −1 0 | 1.7249 | 53.05 | 2 | 237.4 | 3.7 | 69.0 | 7.3 |
| 3 4 1 | 1.7158 | 53.35 | 2 | 205.5 | 2.8 | 75.8 | 8.7 |
| 4 1 5 | 1.7089 | 53.58 | 2 | 224.4 | 3.3 | 81.8 | 10.1 |
| 1 4 −3 | 1.7089 | 53.59 | 2 | 327.2 | 6.9 | 99.0 | 14.8 |
| −1 2 5 | 1.7066 | 53.66 | 2 | 229.8 | 3.4 | 81.0 | 9.9 |
| 0 2 −6 | 1.6928 | 54.14 | 2 | 334.4 | 7.1 | 125.3 | 23.3 |
| −3 2 2 | 1.6920 | 54.16 | 2 | 237.0 | 3.6 | 69.6 | 7.2 |
| 1 −4 3 | 1.6912 | 54.19 | 2 | 339.6 | 7.3 | 95.3 | 13.4 |
| 4 3 3 | 1.6789 | 54.62 | 2 | 158.9 | 1.6 | 66.0 | 6.4 |
| 2 −2 6 | 1.6679 | 55.01 | 2 | 226.7 | 3.1 | 61.8 | 5.5 |
| 0 2 6 | 1.6539 | 55.52 | 2 | 200.2 | 2.4 | 55.3 | 4.4 |
| 3 4 3 | 1.6539 | 55.52 | 2 | 226.9 | 3.1 | 77.4 | 8.5 |
| 3 −3 0 | 1.6410 | 55.99 | 2 | 251.6 | 3.7 | 109.3 | 16.8 |
| 4 1 −2 | 1.6337 | 56.27 | 2 | 143.7 | 1.2 | 71.2 | 7.1 |
| 2 −3 5 | 1.6260 | 56.55 | 2 | 177.5 | 1.8 | 53.4 | 3.9 |
| 2 2 −5 | 1.6160 | 56.94 | 2 | 280.5 | 4.4 | 91.5 | 11.4 |
| 4 0 −2 | 1.6107 | 57.14 | 2 | 188.0 | 2.0 | 65.8 | 5.9 |
| 4 −1 5 | 1.6073 | 57.27 | 2 | 204.6 | 2.3 | 71.1 | 6.8 |
| 4 2 −2 | 1.5874 | 58.06 | 2 | 256.1 | 3.5 | 97.8 | 12.7 |
| 1 2 −6 | 1.5835 | 58.22 | 2 | 171.3 | 1.6 | 67.0 | 5.9 |
| 3 4 4 | 1.5756 | 58.54 | 2 | 198.0 | 2.1 | 60.9 | 4.9 |
| −3 3 1 | 1.5739 | 58.61 | 2 | 117.0 | 0.7 | 56.5 | 4.2 |
| −1 4 3 | 1.5606 | 59.16 | 2 | 256.6 | 3.4 | 82.1 | 8.7 |
| 5 2 2 | 1.5401 | 60.02 | 2 | 70.6 | 0.3 | 64.0 | 5.2 |
| 0 5 1 | 1.5382 | 60.10 | 2 | 54.4 | 0.1 | 67.7 | 5.8 |
| 2 4 5 | 1.5299 | 60.46 | 2 | 155.2 | 1.2 | 73.2 | 6.7 |
| 1 4 5 | 1.5163 | 61.06 | 2 | 141.0 | 1.0 | 70.1 | 6.0 |
| 4 1 −3 | 1.5006 | 61.77 | 2 | 281.5 | 3.7 | 122.4 | 18.1 |
| 3 4 5 | 1.4804 | 62.71 | 2 | 118.2 | 0.6 | 57.7 | 3.9 |
| 5 −1 3 | 1.4623 | 63.58 | 2 | 163.1 | 1.2 | 69.0 | 5.5 |
| −1 5 1 | 1.4424 | 64.56 | 2 | 187.7 | 1.5 | 77.7 | 6.8 |
| 1 −1 8 | 1.4217 | 65.61 | 2 | 56.5 | 0.1 | 64.4 | 4.6 |
| 4 2 7 | 1.4040 | 66.55 | 2 | 256.8 | 2.6 | 84.2 | 7.7 |
| −3 3 3 | 1.3908 | 67.27 | 2 | 220.2 | 1.9 | 66.3 | 4.7 |
| 1 4 6 | 1.3876 | 67.44 | 2 | 324.4 | 4.1 | 124.7 | 16.6 |
| 2 2 8 | 1.3810 | 67.81 | 2 | 177.6 | 1.2 | 65.6 | 4.6 |
| 3 4 6 | 1.3789 | 67.92 | 2 | 209.0 | 1.7 | 63.1 | 4.2 |
| 1 −4 6 | 1.3637 | 68.79 | 2 | 285.9 | 3.1 | 77.9 | 6.3 |
| 0 4 −6 | 1.3634 | 68.80 | 2 | 210.2 | 1.7 | 96.0 | 9.6 |
| 1 5 −4 | 1.3577 | 69.13 | 2 | 75.5 | 0.2 | 74.7 | 5.7 |
| 5 −2 3 | 1.3519 | 69.47 | 2 | 151.6 | 0.8 | 68.1 | 4.7 |
| 2 4 −5 | 1.3514 | 69.50 | 2 | 228.1 | 1.9 | 78.3 | 6.3 |
| 5 1 −2 | 1.3504 | 69.56 | 2 | 111.6 | 0.5 | 78.4 | 6.3 |

## Limits

Texture, absorption, anomalous scattering and diffuse scattering are left out. Each ordering is periodic, so lines that come only from its order would be weaker, broader or absent in a disordered sample. The neutron pattern is the nuclei's alone, with no magnetic lines. No separate long-range electric term is added to the phonons, so the splitting of longitudinal from transverse optical modes is missing at Γ and rough near it.


DFT did not finish relaxing F2, so its peaks' angles, and their shifts in the learned potential's cell, are for a cell that isn't
  at DFT's minimum.